# The electronic properties of each polymorph of SrLi2ThO4

The nominal charges in SrLi2ThO4 are Sr +2, Li +1, Th +4 and O -2. A search with the open learned potential PET-OMat (pet-omat-s v1.0.0), an open potential that learned PBE found its low states, of which a few were chosen to stand for the rest. The states were relaxed in DFT (VASP 6.6.1, r²SCAN+rVV10, PAW, a cutoff of 600 eV, no spin-orbit coupling and no U), keeping their symmetry. They were picked by the potential's energies, as the lowest states of the close polymorphs and of some unlike ones, with samples of the orderings, so some low states are left out. The relaxations used a coarser k-mesh than the final energies and bands. A structure is given by its space group, its conventional cell in Å and degrees, and one atom of each site, with its Wyckoff position and fractional coordinates. Wave vectors and meshes refer to the primitive cell that was calculated, which isn't always the one printed. An atom's neighbours are those within 1.2 times the distance of its nearest, with each distance scaled by the two atoms' covalent radii, and any within the sum of those radii.

The states, with their space group (at a looser tolerance than in the listed structures), their energy in meV per atom above the lowest in DFT and in the learned potential, their volume in Å³/atom, and their r²SCAN+rVV10 gap in eV:
F1-1 (one ordering of polymorph F1), P-1: 0.0, 0.0, 12.86, 4.55 (6.78 in the hybrid)
S15 (an ordered state), P-1: +11.1, +17.1, 12.77, 4.41 (6.62 in the hybrid)
F1-SQS (a special quasirandom structure of polymorph F1), P1: +33.3, +36.8, 12.69, 4.39 (6.68 in the hybrid)
S91 (an ordered state), C2: +38.6, +37.1, 12.99, 4.70 (6.90 in the hybrid)
S2 (an ordered state), P-1: +38.8, +9.4, 14.41, 4.30 (6.42 in the hybrid)
S3 (an ordered state of polymorph S2), P21: +43.1, +11.9, 14.49, 4.12 (6.22 in the hybrid)
S85 (an ordered state), Imma: +61.2, +35.6, 14.31, 3.62 (5.73 in the hybrid)
The hybrid's share of exact exchange is 1/ε∞. For S3, S15, S85, S91 and S2 it was taken from another low structure's ε∞. Any other ordering takes its framework's.

The polymorphs in DFT, with the static energy of the lowest state calculated for each, in meV per atom above the lowest of all and then against the competing mixture:
F1: 0.0, +35.0
S15: +11.1, +46.1
S91: +38.6, +73.6
S2: +38.8, +73.8
S85: +61.2, +96.2
Of the potential's leading polymorphs, F3, S22 and S23 have no DFT result.
In static DFT SrLi2ThO4 lies 35.0 meV/atom above Li2O, SrO and ThO2, which are DFT's lowest mixture of the solids that the potential put in a mixture at any temperature. With the potential's free energies shifted by DFT, the lowest polymorph with DFT and its free energy above the products in meV per atom are F1 at +32.7 at 100 K, F1 at +31.9 at 300 K, F1 at +31.0 at 450 K, F1 at +30.0 at 600 K and F1 at +27.9 at 900 K. On that basis, at 100, 300, 450, 600 and 900 K SrLi2ThO4 is unstable, and would split into Li2O, SrO and ThO2.

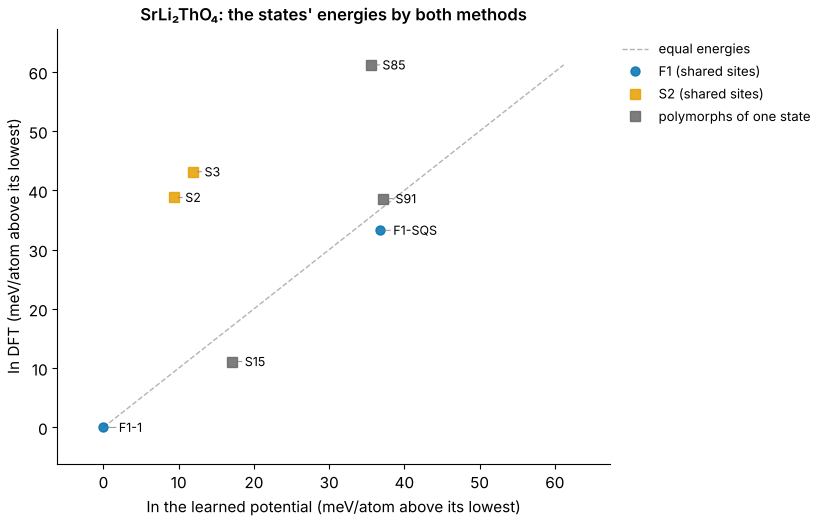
The static energies of the 7 states relaxed in r²SCAN+rVV10 against the learned potential's, by polymorph. Both put F1-1 lowest. After a common shift the two differ by 15.5 meV/atom, as a root mean square.

## Each polymorph's properties

The polymorphs' properties are for static structures, with no thermal expansion and no shift of the gap by vibrations.

Polymorph F1, from its one ordering with a weight in DFT, F1-1:
volume: 12.86 Å³/atom
r²SCAN+rVV10 gap: 4.551 eV
r²SCAN+rVV10 direct gap: 4.551 eV
gap in the hybrid: 6.780 eV
mean inverse hole mass: 0.68 per electron mass
mean inverse electron mass: 1.40 per electron mass
framework's ε∞: 3.74

Polymorph S15, which is taken as one ordered structure:
volume: 12.77 Å³/atom
r²SCAN+rVV10 gap: 4.406 eV
r²SCAN+rVV10 direct gap: 4.500 eV
gap in the hybrid: 6.622 eV
mean inverse hole mass: 0.61 per electron mass
mean inverse electron mass: 0.61 per electron mass

Polymorph S91, which is taken as one ordered structure:
volume: 12.99 Å³/atom
r²SCAN+rVV10 gap: 4.699 eV
r²SCAN+rVV10 direct gap: 4.715 eV
gap in the hybrid: 6.902 eV
mean inverse hole mass: 0.16 per electron mass
mean inverse electron mass: 0.60 per electron mass

Polymorph S2, from its one ordering with a weight in DFT, S2:
volume: 14.41 Å³/atom
r²SCAN+rVV10 gap: 4.301 eV
r²SCAN+rVV10 direct gap: 4.362 eV
gap in the hybrid: 6.424 eV
mean inverse hole mass: 0.26 per electron mass
mean inverse electron mass: 1.82 per electron mass

Polymorph S85, which is taken as one ordered structure:
volume: 14.31 Å³/atom
r²SCAN+rVV10 gap: 3.625 eV
r²SCAN+rVV10 direct gap: 3.881 eV
gap in the hybrid: 5.726 eV
mean inverse hole mass: 0.44 per electron mass
mean inverse electron mass: 1.74 per electron mass

The mean density of states of polymorph F1 at 300 K, per eV and atom, every 0.2 eV from -8 eV, with each ordering's valence top or Fermi level at 0:
0.00 0.00 0.00 0.00 0.00 0.00 0.00 0.00 0.00 0.00 0.00 0.00 0.00 0.00 0.00 0.00 0.00 0.00 0.00 0.00 0.00 0.00 0.01 0.17 0.50 0.75 0.84 0.81 0.81 0.93 1.07 1.03 1.09 1.14 1.20 1.19 1.07 0.98 0.80 0.49 0.10 0.01 0.00 0.00 0.00 0.00 0.00 0.00 0.00 0.00 0.00 0.00 0.00 0.00 0.00 0.00 0.00 0.00 0.00 0.00 0.00 0.00 0.00 0.02 0.20 0.54 0.45 0.44 0.47 0.84 1.08 1.21 1.58 1.75 1.13 0.83 0.77 0.56 0.58 0.59

The mean density of states of polymorph F1 at 900 K, per eV and atom, every 0.2 eV from -8 eV, with each ordering's valence top or Fermi level at 0:
0.00 0.00 0.00 0.00 0.00 0.00 0.00 0.00 0.00 0.00 0.00 0.00 0.00 0.00 0.00 0.00 0.00 0.00 0.00 0.00 0.00 0.00 0.01 0.17 0.50 0.75 0.84 0.81 0.81 0.93 1.07 1.03 1.09 1.14 1.20 1.19 1.07 0.98 0.80 0.49 0.10 0.01 0.00 0.00 0.00 0.00 0.00 0.00 0.00 0.00 0.00 0.00 0.00 0.00 0.00 0.00 0.00 0.00 0.00 0.00 0.00 0.00 0.00 0.02 0.20 0.54 0.45 0.44 0.47 0.84 1.08 1.21 1.58 1.75 1.13 0.83 0.77 0.56 0.58 0.59

The mean density of states of polymorph S2 at 300 K, per eV and atom, every 0.2 eV from -8 eV, with each ordering's valence top or Fermi level at 0:
0.00 0.00 0.00 0.00 0.00 0.00 0.00 0.00 0.00 0.00 0.00 0.00 0.00 0.00 0.00 0.00 0.00 0.00 0.00 0.00 0.00 0.00 0.00 0.00 0.00 0.08 0.64 0.94 0.86 0.93 0.90 0.95 1.06 1.24 1.36 1.39 1.37 1.08 1.08 0.91 0.22 0.01 0.00 0.00 0.00 0.00 0.00 0.00 0.00 0.00 0.00 0.00 0.00 0.00 0.00 0.00 0.00 0.00 0.00 0.00 0.00 0.01 0.01 0.02 0.06 0.15 0.41 0.63 0.74 0.65 0.78 0.94 1.16 1.58 1.55 1.22 1.21 0.97 0.78

The mean density of states of polymorph S2 at 900 K, per eV and atom, every 0.2 eV from -8 eV, with each ordering's valence top or Fermi level at 0:
0.00 0.00 0.00 0.00 0.00 0.00 0.00 0.00 0.00 0.00 0.00 0.00 0.00 0.00 0.00 0.00 0.00 0.00 0.00 0.00 0.00 0.00 0.00 0.00 0.00 0.08 0.64 0.94 0.86 0.93 0.90 0.95 1.06 1.24 1.36 1.39 1.37 1.08 1.08 0.91 0.22 0.01 0.00 0.00 0.00 0.00 0.00 0.00 0.00 0.00 0.00 0.00 0.00 0.00 0.00 0.00 0.00 0.00 0.00 0.00 0.00 0.01 0.01 0.02 0.06 0.15 0.41 0.63 0.74 0.65 0.78 0.94 1.16 1.58 1.55 1.22 1.21 0.97 0.78

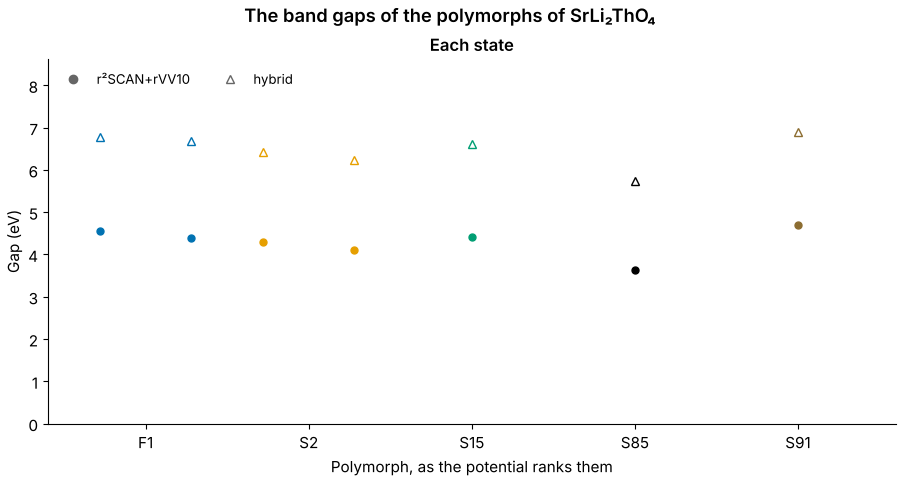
The gaps of each polymorph's states that have DFT, with the hybrid's as triangles; in r²SCAN+rVV10 F1 has 4.39 to 4.55 eV, counting the cell that began quasirandom.

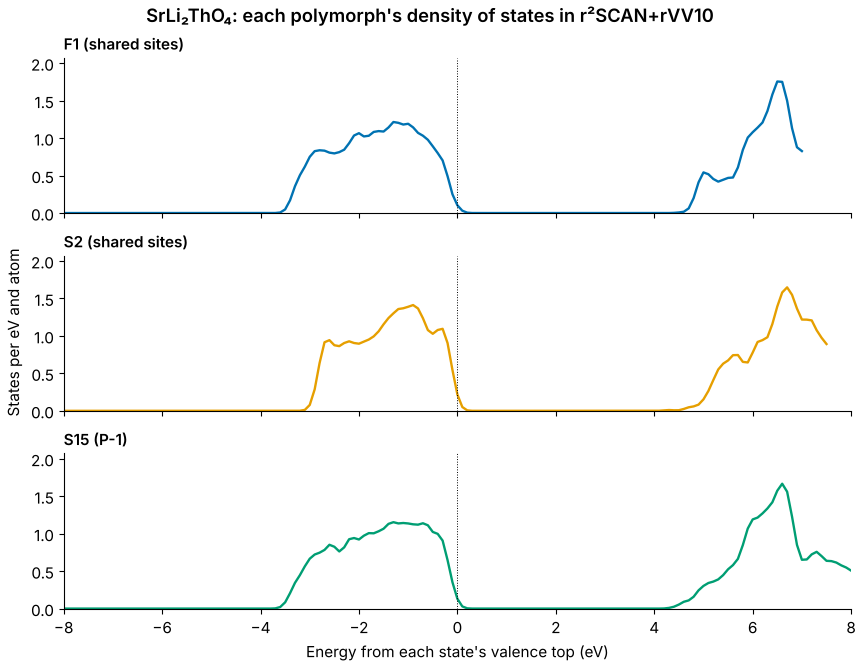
The density of states of F1, S2 and S15, the lowest 3 polymorphs in the potential at 300 K that have DFT. Each state's valence top is put at 0, and each is smeared by 0.1 eV.
